# Thermoelectric transport: K6CaPbSe4O12F2, polymorph F3

The bands are VASP's, in r²SCAN, with a Hubbard U where the polymorph has one.

The nominal charges in K6CaPbSe4O12F2 are K +1, Ca +2, Pb +2, Se +4, O -2 and F -1.

## Thermoelectric transport in K6CaPbSe4O12F2 (F3)

The values are those of one ordering, F3-1, which stands for 89% of the polymorph at 300 K. The other orderings are left out, and so is the scattering by disorder. The bands, and any rates of scattering, are those of the calculation of the carriers.

### From the bands alone

The Seebeck coefficient S is the mean entropy that a carrier takes with it, over its charge. It depends on how the time between collisions changes with energy, and not on its size, so with few carriers, all of one kind, the bands nearly settle it. Rigid bands are filled to each doping. Two simple models show how much it hangs on the scattering: one time for all carriers, and a rate in proportion to the density of states, as sound waves give. σ/τ is the conductivity for each second of that one time. A mean S is tr(σS)/tr σ, in which each direction counts by its conductivity, so off-diagonal terms can put it outside the three entries shown. The second model's rate can turn the sign of S, which is that model's doing and no prediction. Where heat excites about as many carriers as the doping gives, electrons and holes cancel in S, which then hangs on the gap and on the ratio of their times.

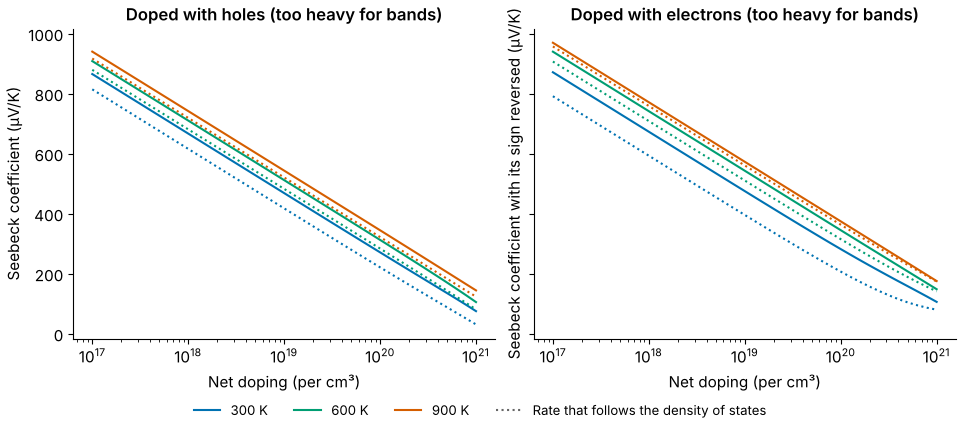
The Seebeck coefficient of K6CaPbSe4O12F2 (F3) from its bands alone, for grains side by side. Solid lines give every carrier the same time between collisions, and dotted ones a rate of scattering in proportion to the density of states. Where the carriers are too heavy for bands, the values are only formal.

With holes, which are too heavy for band transport, so that these are formal values, BoltzTraP2's sums give the following, with S in μV/K:

| T (K) | Net doping per cm³ | Fermi level into the band (eV) | S xx | S yy | S zz | Mean S | Mean S in the second model | σ/τ (S/(m s)) |
| --- | --- | --- | --- | --- | --- | --- | --- | --- |
| 300 | 10¹⁷ | −0.212 | +855 | +865 | +888 | +865 | +814 | 4.12×10¹⁴ |
| 300 | 3×10¹⁷ | −0.183 | +760 | +770 | +794 | +771 | +720 | 1.24×10¹⁵ |
| 300 | 10¹⁸ | −0.152 | +656 | +666 | +690 | +667 | +616 | 4.12×10¹⁵ |
| 300 | 3×10¹⁸ | −0.124 | +562 | +572 | +595 | +572 | +521 | 1.23×10¹⁶ |
| 300 | 10¹⁹ | −0.093 | +458 | +468 | +492 | +469 | +418 | 4.10×10¹⁶ |
| 300 | 3×10¹⁹ | −0.064 | +363 | +373 | +398 | +374 | +324 | 1.22×10¹⁷ |
| 300 | 10²⁰ | −0.031 | +260 | +270 | +297 | +271 | +221 | 3.92×10¹⁷ |
| 300 | 3×10²⁰ | +0.001 | +166 | +175 | +209 | +178 | +130 | 1.07×10¹⁸ |
| 300 | 10²¹ | +0.045 | +60 | +69 | +112 | +75 | +31 | 2.61×10¹⁸ |
| 600 | 10¹⁷ | −0.479 | +900 | +906 | +943 | +909 | +880 | 2.06×10¹⁴ |
| 600 | 3×10¹⁷ | −0.422 | +806 | +812 | +849 | +814 | +785 | 6.19×10¹⁴ |
| 600 | 10¹⁸ | −0.360 | +702 | +708 | +746 | +710 | +681 | 2.06×10¹⁵ |
| 600 | 3×10¹⁸ | −0.303 | +608 | +614 | +651 | +616 | +587 | 6.18×10¹⁵ |
| 600 | 10¹⁹ | −0.241 | +504 | +510 | +547 | +512 | +483 | 2.06×10¹⁶ |
| 600 | 3×10¹⁹ | −0.184 | +409 | +415 | +453 | +417 | +388 | 6.13×10¹⁶ |
| 600 | 10²⁰ | −0.120 | +305 | +311 | +349 | +313 | +284 | 2.00×10¹⁷ |
| 600 | 3×10²⁰ | −0.060 | +208 | +214 | +254 | +216 | +188 | 5.62×10¹⁷ |
| 600 | 10²¹ | +0.014 | +98 | +104 | +149 | +106 | +81 | 1.49×10¹⁸ |
| 900 | 10¹⁷ | −0.758 | +936 | +941 | +994 | +940 | +917 | 1.34×10¹⁴ |
| 900 | 3×10¹⁷ | −0.673 | +842 | +847 | +900 | +846 | +823 | 4.02×10¹⁴ |
| 900 | 10¹⁸ | −0.580 | +738 | +744 | +796 | +742 | +719 | 1.34×10¹⁵ |
| 900 | 3×10¹⁸ | −0.494 | +644 | +649 | +702 | +647 | +625 | 4.01×10¹⁵ |
| 900 | 10¹⁹ | −0.401 | +540 | +545 | +598 | +544 | +521 | 1.34×10¹⁶ |
| 900 | 3×10¹⁹ | −0.315 | +445 | +450 | +503 | +449 | +426 | 3.99×10¹⁶ |
| 900 | 10²⁰ | −0.221 | +342 | +347 | +400 | +345 | +322 | 1.31×10¹⁷ |
| 900 | 3×10²⁰ | −0.132 | +247 | +252 | +307 | +250 | +227 | 3.73×10¹⁷ |
| 900 | 10²¹ | −0.025 | +143 | +148 | +209 | +145 | +124 | 1.04×10¹⁸ |

With four different tenths of the k-points left out of the fit, the mean S at 300 K and 10¹⁹ holes per cm³ is +468.7, +468.6, +468.6 and +468.8.

With electrons, which are too heavy for band transport, so that these are formal values, BoltzTraP2's sums give the following, with S in μV/K:

| T (K) | Net doping per cm³ | Fermi level into the band (eV) | S xx | S yy | S zz | Mean S | Mean S in the second model | σ/τ (S/(m s)) |
| --- | --- | --- | --- | --- | --- | --- | --- | --- |
| 300 | 10¹⁷ | −0.196 | −888 | −886 | −821 | −871 | −792 | 7.47×10¹⁴ |
| 300 | 3×10¹⁷ | −0.168 | −794 | −792 | −726 | −777 | −697 | 2.24×10¹⁵ |
| 300 | 10¹⁸ | −0.137 | −690 | −688 | −622 | −673 | −593 | 7.46×10¹⁵ |
| 300 | 3×10¹⁸ | −0.108 | −596 | −594 | −528 | −579 | −499 | 2.24×10¹⁶ |
| 300 | 10¹⁹ | −0.077 | −492 | −491 | −424 | −475 | −396 | 7.44×10¹⁶ |
| 300 | 3×10¹⁹ | −0.048 | −399 | −397 | −330 | −382 | −304 | 2.22×10¹⁷ |
| 300 | 10²⁰ | −0.014 | −299 | −298 | −229 | −282 | −207 | 7.24×10¹⁷ |
| 300 | 3×10²⁰ | +0.020 | −211 | −213 | −138 | −196 | −131 | 2.06×10¹⁸ |
| 300 | 10²¹ | +0.069 | −117 | −129 | −36 | −106 | −80 | 5.94×10¹⁸ |
| 600 | 10¹⁷ | −0.457 | −958 | −962 | −876 | −940 | −907 | 5.35×10¹⁴ |
| 600 | 3×10¹⁷ | −0.400 | −863 | −867 | −781 | −845 | −812 | 1.60×10¹⁵ |
| 600 | 10¹⁸ | −0.338 | −759 | −763 | −677 | −742 | −709 | 5.35×10¹⁵ |
| 600 | 3×10¹⁸ | −0.281 | −665 | −669 | −583 | −647 | −614 | 1.60×10¹⁶ |
| 600 | 10¹⁹ | −0.218 | −561 | −565 | −479 | −543 | −511 | 5.34×10¹⁶ |
| 600 | 3×10¹⁹ | −0.161 | −466 | −471 | −384 | −449 | −417 | 1.60×10¹⁷ |
| 600 | 10²⁰ | −0.097 | −363 | −367 | −280 | −345 | −315 | 5.26×10¹⁷ |
| 600 | 3×10²⁰ | −0.036 | −269 | −274 | −184 | −251 | −227 | 1.53×10¹⁸ |
| 600 | 10²¹ | +0.041 | −167 | −171 | −73 | −149 | −141 | 4.57×10¹⁸ |
| 900 | 10¹⁷ | −0.732 | −990 | −988 | −904 | −970 | −957 | 4.27×10¹⁴ |
| 900 | 3×10¹⁷ | −0.647 | −896 | −894 | −810 | −875 | −863 | 1.28×10¹⁵ |
| 900 | 10¹⁸ | −0.554 | −792 | −790 | −706 | −772 | −759 | 4.27×10¹⁵ |
| 900 | 3×10¹⁸ | −0.468 | −698 | −695 | −611 | −677 | −664 | 1.28×10¹⁶ |
| 900 | 10¹⁹ | −0.375 | −594 | −592 | −507 | −573 | −561 | 4.26×10¹⁶ |
| 900 | 3×10¹⁹ | −0.289 | −499 | −497 | −412 | −478 | −466 | 1.28×10¹⁷ |
| 900 | 10²⁰ | −0.194 | −395 | −393 | −308 | −375 | −364 | 4.22×10¹⁷ |
| 900 | 3×10²⁰ | −0.105 | −301 | −298 | −212 | −280 | −271 | 1.23×10¹⁸ |
| 900 | 10²¹ | +0.003 | −197 | −193 | −102 | −176 | −174 | 3.79×10¹⁸ |

With four different tenths of the k-points left out of the fit, the mean S at 300 K and 10¹⁹ electrons per cm³ is −475.3, −474.4, −474.8 and −474.9.

### Limits

The error bar on a Seebeck coefficient from the bands alone is its largest change when a tenth of the k-points is left out of the fit. That covers the sampling alone, and not the functional or the model. Spin–orbit coupling is left out of F3-1, though heavy elements make up much of a band edge in the run that relaxed the cell, so that side's mass is uncertain. No power factor is given for holes. The holes' conductivity mass is over 3 electron masses, so they would go only about an atomic spacing between collisions, and band transport doesn't describe them. No power factor is given for electrons. The electrons' conductivity mass is over 3 electron masses, so they would go only about an atomic spacing between collisions, and band transport doesn't describe them. The holes are so heavy that they may hop, and the Seebeck coefficient of a band then doesn't apply. The electrons are so heavy that they may hop, and the Seebeck coefficient of a band then doesn't apply. The bands are taken as rigid, and as they are at 0 K. Whether the crystal can be doped so far, or survives these temperatures, isn't decided here.
